# The orderings of K2AgPb3AuO6 on framework F1

The nominal charges in K2AgPb3AuO6 are K +1, Ag +1, Pb +2, Au +3 and O -2. This lists ways in which its elements can be arranged on one framework, each relaxed, atoms and cell together. These energies come from a learned interatomic potential, not from DFT, and are for static structures at zero pressure.

Framework F1 was taken from state S1. In its cell of 39 atoms, Ag and Au share sites, which gives 20 arrangements. With the shared sites taken as alike it has space group C2/m, and 12 symmetry operations map the cell on itself. Symmetry leaves 3 distinct ones, and all were relaxed.

The mean cell, in Å and degrees: a 8.734, b 8.745, c 9.579, α 78.4, β 78.3, γ 88.5
Its other atoms, in fractional coordinates:
K 0.333 0.833 0.333
K 0.167 0.667 0.167
K 0.000 0.500 0.000
K 0.833 0.333 0.833
K 0.667 0.167 0.667
K 0.500 0.000 0.500
Pb 0.646 0.854 0.000
Pb 0.020 0.812 0.667
Pb 0.333 0.833 0.833
Pb 0.313 0.521 0.666
Pb 0.687 0.479 0.333
Pb 0.000 0.500 0.500
Pb 0.980 0.188 0.333
Pb 0.354 0.146 0.000
Pb 0.667 0.167 0.167
O 0.017 0.750 0.426
O 0.650 0.917 0.240
O 0.250 0.518 0.424
O 0.416 0.149 0.242
O 0.284 0.784 0.626
O 0.382 0.882 0.041
O 0.683 0.417 0.093
O 0.316 0.583 0.908
O 0.917 0.184 0.091
O 0.083 0.816 0.909
O 0.951 0.451 0.292
O 0.049 0.549 0.708
O 0.350 0.083 0.759
O 0.983 0.250 0.574
O 0.583 0.851 0.758
O 0.750 0.483 0.576
O 0.618 0.118 0.959
O 0.715 0.215 0.374
The shared sites:
1 0.000 0.000 0.000
2 0.834 0.833 0.333
3 0.667 0.666 0.667
4 0.500 0.500 0.000
5 0.333 0.333 0.333
6 0.166 0.167 0.667

Each line gives the elements on the shared sites in that order, the space group before relaxing if it isn't P1, the number of arrangements that symmetry makes the same as this one, the relaxed volume in Å³/atom, and the energy in meV per atom above the lowest state of K2AgPb3AuO6 that the search found. 

Ag Au Ag Au Ag Au, P-1, ×2, 18.01, 0.0
Ag Au Au Au Ag Ag, P-1, ×6, 17.99, +2.3
Au Au Ag Au Ag Ag, ×12, 18.00, +2.2

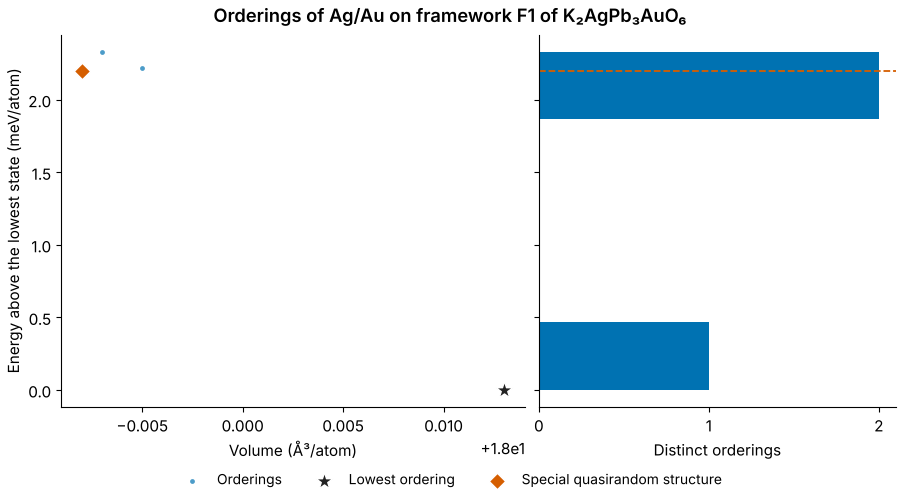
The 3 distinct orderings of Ag/Au in the 39-atom cell of framework F1 lie from 0.0 to +2.3 meV/atom once relaxed. The special quasirandom structure lies at +2.2. The mean over all arrangements is +2.0.
